# Raman spectrum: SmMgScInF11, polymorph F1

The nominal charges in SmMgScInF11 are Sm +3, Mg +2, Sc +3, In +3 and F -1.

The state of this polymorph that was run is F1-1.

## The Raman tensors

A vibration scatters light if it changes the polarisability. The modes are from r²SCAN+rVV10. Third-order perturbation theory in r²SCAN, in our DFT code, gives how a shift of each atom changes the cell's polarisability. It bounds its own error by the change between its k-meshes and by a sum rule.

The log of the vibrations tells of the 4f electrons.

It returned these slopes of the polarisability in Å², for a shift of each atom along each axis, and 0.077 Å² as the bound on any one's error. They were then made to sum to zero over the atoms, and averaged over the symmetry.

| Atom | Shift | xx | yy | zz | yz | xz | xy |
| --- | --- | --- | --- | --- | --- | --- | --- |
| F1 | x | -0.1319 | -0.1749 | -0.4567 | 0.1449 | -0.1132 | -0.0316 |
| F1 | y | -0.1120 | -0.0929 | 0.1183 | -0.0928 | 0.1297 | -0.0610 |
| F1 | z | -0.6654 | -0.3362 | -2.0310 | 0.3553 | -0.5303 | -0.1325 |
| F2 | x | -1.0845 | -0.0061 | 1.4245 | -0.0814 | 0.0465 | -0.2189 |
| F2 | y | 0.1292 | 0.0178 | -0.1068 | 0.2135 | -0.1114 | 0.0598 |
| F2 | z | 0.1260 | 0.4019 | 0.5413 | -0.0580 | 1.2892 | -0.0048 |
| F3 | x | 0.5555 | -0.2866 | -0.5401 | -0.0903 | -0.2069 | -0.5025 |
| F3 | y | -1.4397 | -0.0872 | -0.6586 | -0.0165 | -0.0591 | 0.0892 |
| F3 | z | -0.3064 | -0.1662 | 0.0311 | -0.1669 | -0.0807 | 0.0570 |
| F4 | x | 0.1319 | 0.1749 | 0.4567 | -0.1449 | 0.1132 | 0.0316 |
| F4 | y | 0.1120 | 0.0929 | -0.1183 | 0.0928 | -0.1297 | 0.0610 |
| F4 | z | 0.6654 | 0.3362 | 2.0310 | -0.3553 | 0.5303 | 0.1325 |
| F5 | x | 0.0285 | -0.3681 | -0.0978 | 0.4748 | 0.3585 | -1.1076 |
| F5 | y | -1.0316 | 1.3134 | -0.1747 | 0.0048 | 0.4620 | -0.4886 |
| F5 | z | 0.0615 | -0.2020 | -0.2650 | -0.2425 | -0.1889 | 0.3614 |
| F6 | x | -0.5555 | 0.2866 | 0.5401 | -0.0903 | 0.2069 | -0.5025 |
| F6 | y | -1.4397 | -0.0872 | -0.6586 | 0.0165 | -0.0591 | -0.0892 |
| F6 | z | 0.3064 | 0.1662 | -0.0311 | -0.1669 | 0.0807 | 0.0570 |
| F7 | x | 0.4288 | 0.2329 | 0.0353 | 0.0110 | 0.4627 | 0.0225 |
| F7 | y | -0.0347 | 0.0154 | -0.1935 | 0.5203 | -0.0004 | 0.0414 |
| F7 | z | 1.2927 | 1.0668 | 1.0779 | -0.0306 | -0.1266 | -0.0754 |
| F8 | x | 0.0146 | -0.7175 | -0.2857 | 0.2112 | -0.0621 | -0.2552 |
| F8 | y | 0.7896 | 1.2170 | 0.9059 | 0.0182 | 0.0762 | -0.2191 |
| F8 | z | -0.2444 | 0.0021 | -0.1543 | 0.2625 | -0.0812 | 0.1694 |
| F9 | x | 0.4288 | 0.2329 | 0.0353 | -0.0110 | 0.4627 | -0.0225 |
| F9 | y | 0.0347 | -0.0154 | 0.1935 | 0.5203 | 0.0004 | 0.0414 |
| F9 | z | 1.2927 | 1.0668 | 1.0779 | 0.0306 | -0.1266 | 0.0754 |
| F10 | x | 0.5555 | -0.2866 | -0.5401 | 0.0903 | -0.2069 | 0.5025 |
| F10 | y | 1.4397 | 0.0872 | 0.6586 | -0.0165 | 0.0591 | 0.0892 |
| F10 | z | -0.3064 | -0.1662 | 0.0311 | 0.1669 | -0.0807 | -0.0570 |
| F11 | x | -0.0285 | 0.3681 | 0.0978 | -0.4748 | -0.3585 | 1.1076 |
| F11 | y | 1.0316 | -1.3134 | 0.1747 | -0.0048 | -0.4620 | 0.4886 |
| F11 | z | -0.0615 | 0.2020 | 0.2650 | 0.2425 | 0.1889 | -0.3614 |
| F12 | x | -1.5653 | -1.0792 | -0.7503 | 0.1840 | 0.2749 | 0.1062 |
| F12 | y | -0.0643 | -0.2880 | -0.1060 | -0.0604 | 0.1474 | -0.4215 |
| F12 | z | -0.0641 | -0.2385 | -1.6165 | 0.1653 | 1.0247 | 0.0924 |
| F13 | x | -0.0428 | -0.0063 | -0.3406 | -0.2525 | -0.1399 | 0.6002 |
| F13 | y | 0.7450 | -0.4493 | 0.7089 | -0.2041 | -0.2368 | 0.6478 |
| F13 | z | -0.1243 | 0.1225 | 0.2948 | 0.2857 | 0.0171 | -0.1881 |
| F14 | x | -0.0527 | 0.0934 | -0.2345 | 0.3201 | -0.1038 | -0.6141 |
| F14 | y | -0.8015 | 0.5987 | -0.5349 | -0.2914 | 0.3288 | 0.3978 |
| F14 | z | 0.0510 | 0.0342 | 0.4691 | -0.4821 | 0.0178 | 0.1642 |
| F15 | x | 1.5653 | 1.0792 | 0.7503 | 0.1840 | -0.2749 | 0.1062 |
| F15 | y | -0.0643 | -0.2880 | -0.1060 | 0.0604 | 0.1474 | 0.4215 |
| F15 | z | 0.0641 | 0.2385 | 1.6165 | 0.1653 | -1.0247 | 0.0924 |
| F16 | x | 0.0419 | 0.6417 | 0.0455 | 0.2184 | -0.1407 | -0.0550 |
| F16 | y | 0.2228 | 0.9904 | -0.1291 | 0.1573 | 0.1947 | 0.5679 |
| F16 | z | -0.2727 | -0.2072 | -0.2881 | -0.1082 | 0.0076 | 0.1439 |
| F17 | x | 0.0428 | 0.0063 | 0.3406 | 0.2525 | 0.1399 | -0.6002 |
| F17 | y | -0.7450 | 0.4493 | -0.7089 | 0.2041 | 0.2368 | -0.6478 |
| F17 | z | 0.1243 | -0.1225 | -0.2948 | -0.2857 | -0.0171 | 0.1881 |
| F18 | x | -0.1398 | -0.2893 | -0.3097 | 0.0076 | 0.3617 | -0.1340 |
| F18 | y | -0.3867 | -0.7891 | -0.0414 | 0.4270 | -0.0520 | -0.0992 |
| F18 | z | 1.0951 | 1.3968 | -0.0139 | 0.5247 | -0.1370 | -0.1140 |
| F19 | x | 0.1398 | 0.2893 | 0.3097 | 0.0076 | -0.3617 | -0.1340 |
| F19 | y | -0.3867 | -0.7891 | -0.0414 | -0.4270 | -0.0520 | 0.0992 |
| F19 | z | -1.0951 | -1.3968 | 0.0139 | 0.5247 | 0.1370 | -0.1140 |
| F20 | x | 0.0527 | -0.0934 | 0.2345 | -0.3201 | 0.1038 | 0.6141 |
| F20 | y | 0.8015 | -0.5987 | 0.5349 | 0.2914 | -0.3288 | -0.3978 |
| F20 | z | -0.0510 | -0.0342 | -0.4691 | 0.4821 | -0.0178 | -0.1642 |
| F21 | x | 1.0845 | 0.0061 | -1.4245 | -0.0814 | -0.0465 | -0.2189 |
| F21 | y | 0.1292 | 0.0178 | -0.1068 | -0.2135 | -0.1114 | -0.0598 |
| F21 | z | -0.1260 | -0.4019 | -0.5413 | -0.0580 | -1.2892 | -0.0048 |
| F22 | x | 0.0285 | -0.3681 | -0.0978 | -0.4748 | 0.3585 | 1.1076 |
| F22 | y | 1.0316 | -1.3134 | 0.1747 | 0.0048 | -0.4620 | -0.4886 |
| F22 | z | 0.0615 | -0.2020 | -0.2650 | 0.2425 | -0.1889 | -0.3614 |
| F23 | x | -0.1319 | -0.1749 | -0.4567 | -0.1449 | -0.1132 | 0.0316 |
| F23 | y | 0.1120 | 0.0929 | -0.1183 | -0.0928 | -0.1297 | -0.0610 |
| F23 | z | -0.6654 | -0.3362 | -2.0310 | -0.3553 | -0.5303 | 0.1325 |
| F24 | x | -1.0845 | -0.0061 | 1.4245 | 0.0814 | 0.0465 | 0.2189 |
| F24 | y | -0.1292 | -0.0178 | 0.1068 | 0.2135 | 0.1114 | 0.0598 |
| F24 | z | 0.1260 | 0.4019 | 0.5413 | 0.0580 | 1.2892 | 0.0048 |
| F25 | x | -0.4288 | -0.2329 | -0.0353 | 0.0110 | -0.4627 | 0.0225 |
| F25 | y | -0.0347 | 0.0154 | -0.1935 | -0.5203 | -0.0004 | -0.0414 |
| F25 | z | -1.2927 | -1.0668 | -1.0779 | -0.0306 | 0.1266 | -0.0754 |
| F26 | x | 0.1319 | 0.1749 | 0.4567 | 0.1449 | 0.1132 | -0.0316 |
| F26 | y | -0.1120 | -0.0929 | 0.1183 | 0.0928 | 0.1297 | 0.0610 |
| F26 | z | 0.6654 | 0.3362 | 2.0310 | 0.3553 | 0.5303 | -0.1325 |
| F27 | x | -0.0419 | -0.6417 | -0.0455 | 0.2184 | 0.1407 | -0.0550 |
| F27 | y | 0.2228 | 0.9904 | -0.1291 | -0.1573 | 0.1947 | -0.5679 |
| F27 | z | 0.2727 | 0.2072 | 0.2881 | -0.1082 | -0.0076 | 0.1439 |
| F28 | x | 0.0146 | -0.7175 | -0.2857 | -0.2112 | -0.0621 | 0.2552 |
| F28 | y | -0.7896 | -1.2170 | -0.9059 | 0.0182 | -0.0762 | -0.2191 |
| F28 | z | -0.2444 | 0.0021 | -0.1543 | -0.2625 | -0.0812 | -0.1694 |
| F29 | x | -0.0146 | 0.7175 | 0.2857 | -0.2112 | 0.0621 | 0.2552 |
| F29 | y | -0.7896 | -1.2170 | -0.9059 | -0.0182 | -0.0762 | 0.2191 |
| F29 | z | 0.2444 | -0.0021 | 0.1543 | -0.2625 | 0.0812 | -0.1694 |
| F30 | x | -0.4288 | -0.2329 | -0.0353 | -0.0110 | -0.4627 | -0.0225 |
| F30 | y | 0.0347 | -0.0154 | 0.1935 | -0.5203 | 0.0004 | -0.0414 |
| F30 | z | -1.2927 | -1.0668 | -1.0779 | 0.0306 | 0.1266 | 0.0754 |
| F31 | x | -0.5555 | 0.2866 | 0.5401 | 0.0903 | 0.2069 | 0.5025 |
| F31 | y | 1.4397 | 0.0872 | 0.6586 | 0.0165 | 0.0591 | -0.0892 |
| F31 | z | 0.3064 | 0.1662 | -0.0311 | 0.1669 | 0.0807 | -0.0570 |
| F32 | x | -0.0146 | 0.7175 | 0.2857 | 0.2112 | 0.0621 | -0.2552 |
| F32 | y | 0.7896 | 1.2170 | 0.9059 | -0.0182 | 0.0762 | 0.2191 |
| F32 | z | 0.2444 | -0.0021 | 0.1543 | 0.2625 | 0.0812 | 0.1694 |
| F33 | x | 0.0419 | 0.6417 | 0.0455 | -0.2184 | -0.1407 | 0.0550 |
| F33 | y | -0.2228 | -0.9904 | 0.1291 | 0.1573 | -0.1947 | 0.5679 |
| F33 | z | -0.2727 | -0.2072 | -0.2881 | 0.1082 | 0.0076 | -0.1439 |
| F34 | x | -1.5653 | -1.0792 | -0.7503 | -0.1840 | 0.2749 | -0.1062 |
| F34 | y | 0.0643 | 0.2880 | 0.1060 | -0.0604 | -0.1474 | -0.4215 |
| F34 | z | -0.0641 | -0.2385 | -1.6165 | -0.1653 | 1.0247 | -0.0924 |
| F35 | x | -0.0527 | 0.0934 | -0.2345 | -0.3201 | -0.1038 | 0.6141 |
| F35 | y | 0.8015 | -0.5987 | 0.5349 | -0.2914 | -0.3288 | 0.3978 |
| F35 | z | 0.0510 | 0.0342 | 0.4691 | 0.4821 | 0.0178 | -0.1642 |
| F36 | x | -0.0428 | -0.0063 | -0.3406 | 0.2525 | -0.1399 | -0.6002 |
| F36 | y | -0.7450 | 0.4493 | -0.7089 | -0.2041 | 0.2368 | 0.6478 |
| F36 | z | -0.1243 | 0.1225 | 0.2948 | -0.2857 | 0.0171 | 0.1881 |
| F37 | x | 1.5653 | 1.0792 | 0.7503 | -0.1840 | -0.2749 | -0.1062 |
| F37 | y | 0.0643 | 0.2880 | 0.1060 | 0.0604 | -0.1474 | 0.4215 |
| F37 | z | 0.0641 | 0.2385 | 1.6165 | -0.1653 | -1.0247 | -0.0924 |
| F38 | x | -0.0285 | 0.3681 | 0.0978 | 0.4748 | -0.3585 | -1.1076 |
| F38 | y | -1.0316 | 1.3134 | -0.1747 | -0.0048 | 0.4620 | 0.4886 |
| F38 | z | -0.0615 | 0.2020 | 0.2650 | -0.2425 | 0.1889 | 0.3614 |
| F39 | x | 0.0527 | -0.0934 | 0.2345 | 0.3201 | 0.1038 | -0.6141 |
| F39 | y | -0.8015 | 0.5987 | -0.5349 | 0.2914 | 0.3288 | -0.3978 |
| F39 | z | -0.0510 | -0.0342 | -0.4691 | -0.4821 | -0.0178 | 0.1642 |
| F40 | x | -0.1398 | -0.2893 | -0.3097 | -0.0076 | 0.3617 | 0.1340 |
| F40 | y | 0.3867 | 0.7891 | 0.0414 | 0.4270 | 0.0520 | -0.0992 |
| F40 | z | 1.0951 | 1.3968 | -0.0139 | -0.5247 | -0.1370 | 0.1140 |
| F41 | x | 0.1398 | 0.2893 | 0.3097 | -0.0076 | -0.3617 | 0.1340 |
| F41 | y | 0.3867 | 0.7891 | 0.0414 | -0.4270 | 0.0520 | 0.0992 |
| F41 | z | -1.0951 | -1.3968 | 0.0139 | -0.5247 | 0.1370 | 0.1140 |
| F42 | x | 0.0428 | 0.0063 | 0.3406 | -0.2525 | 0.1399 | 0.6002 |
| F42 | y | 0.7450 | -0.4493 | 0.7089 | 0.2041 | -0.2368 | -0.6478 |
| F42 | z | 0.1243 | -0.1225 | -0.2948 | 0.2857 | -0.0171 | -0.1881 |
| F43 | x | 1.0845 | 0.0061 | -1.4245 | 0.0814 | -0.0465 | 0.2189 |
| F43 | y | -0.1292 | -0.0178 | 0.1068 | -0.2135 | 0.1114 | -0.0598 |
| F43 | z | -0.1260 | -0.4019 | -0.5413 | 0.0580 | -1.2892 | 0.0048 |
| F44 | x | -0.0419 | -0.6417 | -0.0455 | -0.2184 | 0.1407 | 0.0550 |
| F44 | y | -0.2228 | -0.9904 | 0.1291 | -0.1573 | -0.1947 | -0.5679 |
| F44 | z | 0.2727 | 0.2072 | 0.2881 | 0.1082 | -0.0076 | -0.1439 |
| Mg1 | x | 0.0000 | 0.0000 | 0.0000 | 0.0000 | 0.0000 | 0.0000 |
| Mg1 | y | 0.0000 | 0.0000 | 0.0000 | 0.0000 | 0.0000 | 0.0000 |
| Mg1 | z | 0.0000 | 0.0000 | 0.0000 | 0.0000 | 0.0000 | 0.0000 |
| Mg2 | x | 0.0000 | 0.0000 | 0.0000 | -0.1699 | 0.0000 | -0.1900 |
| Mg2 | y | -0.2042 | -0.1653 | 0.3404 | 0.0000 | 0.0597 | 0.0000 |
| Mg2 | z | 0.0000 | 0.0000 | 0.0000 | -0.5326 | 0.0000 | 0.1301 |
| Mg3 | x | 0.0000 | 0.0000 | 0.0000 | 0.0000 | 0.0000 | 0.0000 |
| Mg3 | y | 0.0000 | 0.0000 | 0.0000 | 0.0000 | 0.0000 | 0.0000 |
| Mg3 | z | 0.0000 | 0.0000 | 0.0000 | 0.0000 | 0.0000 | 0.0000 |
| Mg4 | x | 0.0000 | 0.0000 | 0.0000 | 0.1699 | 0.0000 | 0.1900 |
| Mg4 | y | 0.2042 | 0.1653 | -0.3404 | 0.0000 | -0.0597 | 0.0000 |
| Mg4 | z | 0.0000 | 0.0000 | 0.0000 | 0.5326 | 0.0000 | -0.1301 |
| Sc1 | x | -0.4040 | -0.8960 | 0.1550 | -0.3492 | 0.2209 | 0.4956 |
| Sc1 | y | 0.1707 | 0.0642 | -0.0433 | 0.0807 | -0.2873 | -0.2708 |
| Sc1 | z | -0.6539 | 0.8316 | -0.5099 | -0.4073 | -0.2231 | -0.3105 |
| Sc2 | x | 0.4040 | 0.8960 | -0.1550 | -0.3492 | -0.2209 | 0.4956 |
| Sc2 | y | 0.1707 | 0.0642 | -0.0433 | -0.0807 | -0.2873 | 0.2708 |
| Sc2 | z | 0.6539 | -0.8316 | 0.5099 | -0.4073 | 0.2231 | -0.3105 |
| Sc3 | x | -0.4040 | -0.8960 | 0.1550 | 0.3492 | 0.2209 | -0.4956 |
| Sc3 | y | -0.1707 | -0.0642 | 0.0433 | 0.0807 | 0.2873 | -0.2708 |
| Sc3 | z | -0.6539 | 0.8316 | -0.5099 | 0.4073 | -0.2231 | 0.3105 |
| Sc4 | x | 0.4040 | 0.8960 | -0.1550 | 0.3492 | -0.2209 | -0.4956 |
| Sc4 | y | -0.1707 | -0.0642 | 0.0433 | -0.0807 | 0.2873 | 0.2708 |
| Sc4 | z | 0.6539 | -0.8316 | 0.5099 | 0.4073 | 0.2231 | 0.3105 |
| In1 | x | 0.3448 | -0.5647 | -0.0241 | -0.1637 | 0.0430 | 0.7712 |
| In1 | y | -0.1365 | 0.6407 | -0.0231 | -0.0946 | 0.0588 | -0.6577 |
| In1 | z | 0.1206 | 0.3100 | -0.4878 | 0.2874 | -0.2514 | -0.0966 |
| In2 | x | -0.3448 | 0.5647 | 0.0241 | 0.1637 | -0.0430 | -0.7712 |
| In2 | y | 0.1365 | -0.6407 | 0.0231 | 0.0946 | -0.0588 | 0.6577 |
| In2 | z | -0.1206 | -0.3100 | 0.4878 | -0.2874 | 0.2514 | 0.0966 |
| In3 | x | 0.3448 | -0.5647 | -0.0241 | 0.1637 | 0.0430 | -0.7712 |
| In3 | y | 0.1365 | -0.6407 | 0.0231 | -0.0946 | -0.0588 | -0.6577 |
| In3 | z | 0.1206 | 0.3100 | -0.4878 | -0.2874 | -0.2514 | 0.0966 |
| In4 | x | -0.3448 | 0.5647 | 0.0241 | -0.1637 | -0.0430 | 0.7712 |
| In4 | y | -0.1365 | 0.6407 | -0.0231 | 0.0946 | 0.0588 | 0.6577 |
| In4 | z | -0.1206 | -0.3100 | 0.4878 | 0.2874 | 0.2514 | -0.0966 |
| Sm1 | x | 1.0476 | 0.1773 | 0.6938 | 0.1476 | 0.5177 | 0.1987 |
| Sm1 | y | -0.5887 | -0.1148 | 0.2996 | -0.4851 | 0.3333 | -0.1412 |
| Sm1 | z | -0.4090 | 0.5146 | 0.3208 | 0.0790 | -0.1614 | -0.1407 |
| Sm2 | x | -1.0476 | -0.1773 | -0.6938 | 0.1476 | -0.5177 | 0.1987 |
| Sm2 | y | -0.5887 | -0.1148 | 0.2996 | 0.4851 | 0.3333 | 0.1412 |
| Sm2 | z | 0.4090 | -0.5146 | -0.3208 | 0.0790 | 0.1614 | -0.1407 |
| Sm3 | x | 1.0476 | 0.1773 | 0.6938 | -0.1476 | 0.5177 | -0.1987 |
| Sm3 | y | 0.5887 | 0.1148 | -0.2996 | -0.4851 | -0.3333 | -0.1412 |
| Sm3 | z | -0.4090 | 0.5146 | 0.3208 | -0.0790 | -0.1614 | 0.1407 |
| Sm4 | x | -1.0476 | -0.1773 | -0.6938 | -0.1476 | -0.5177 | -0.1987 |
| Sm4 | y | 0.5887 | 0.1148 | -0.2996 | 0.4851 | -0.3333 | 0.1412 |
| Sm4 | z | 0.4090 | -0.5146 | -0.3208 | -0.0790 | 0.1614 | 0.1407 |

Summing over the atoms with a mode's eigenvector, over the roots of the masses, gives its Raman tensor, in Å²/√amu. A degenerate mode has one for each partner.

| cm⁻¹ | Symmetry | xx | yy | zz | yz | xz | xy |
| --- | --- | --- | --- | --- | --- | --- | --- |
| 24.3 | Bg | 0.000 | 0.000 | 0.000 | 0.110 | 0.000 | 0.031 |
| 66.6 | Ag | -0.038 | -0.122 | -0.030 | 0.000 | -0.054 | 0.000 |
| 67.7 | Bg | 0.000 | 0.000 | 0.000 | -0.012 | 0.000 | 0.017 |
| 75.0 | Bg | 0.000 | 0.000 | 0.000 | -0.009 | 0.000 | -0.042 |
| 76.4 | Ag | 0.037 | 0.001 | 0.006 | 0.000 | -0.086 | 0.000 |
| 85.0 | Bg | 0.000 | 0.000 | 0.000 | 0.044 | 0.000 | 0.025 |
| 89.5 | Ag | 0.023 | 0.016 | -0.070 | 0.000 | 0.054 | 0.000 |
| 99.9 | Bg | 0.000 | 0.000 | 0.000 | -0.019 | 0.000 | 0.074 |
| 110.6 | Ag | -0.099 | -0.070 | -0.036 | 0.000 | -0.063 | 0.000 |
| 111.2 | Bg | 0.000 | 0.000 | 0.000 | 0.011 | 0.000 | -0.014 |
| 113.6 | Ag | -0.199 | -0.107 | -0.088 | 0.000 | -0.034 | 0.000 |
| 124.5 | Bg | 0.000 | 0.000 | 0.000 | 0.013 | 0.000 | 0.024 |
| 125.9 | Ag | 0.005 | -0.029 | -0.040 | 0.000 | 0.085 | 0.000 |
| 127.8 | Ag | -0.094 | -0.108 | -0.164 | 0.000 | -0.041 | 0.000 |
| 127.9 | Bg | 0.000 | 0.000 | 0.000 | -0.003 | 0.000 | -0.003 |
| 129.9 | Bg | 0.000 | 0.000 | 0.000 | -0.031 | 0.000 | 0.008 |
| 139.8 | Ag | 0.031 | -0.086 | -0.120 | 0.000 | -0.060 | 0.000 |
| 141.5 | Ag | -0.090 | 0.006 | 0.189 | 0.000 | -0.104 | 0.000 |
| 145.8 | Bg | 0.000 | 0.000 | 0.000 | -0.022 | 0.000 | 0.036 |
| 149.7 | Bg | 0.000 | 0.000 | 0.000 | 0.040 | 0.000 | 0.082 |
| 150.5 | Ag | 0.114 | 0.070 | -0.073 | 0.000 | -0.032 | 0.000 |
| 152.6 | Ag | 0.057 | 0.016 | 0.079 | 0.000 | 0.057 | 0.000 |
| 153.7 | Bg | 0.000 | 0.000 | 0.000 | -0.016 | 0.000 | 0.033 |
| 160.7 | Bg | 0.000 | 0.000 | 0.000 | -0.063 | 0.000 | 0.147 |
| 167.7 | Ag | -0.005 | -0.108 | -0.036 | 0.000 | 0.103 | 0.000 |
| 178.4 | Bg | 0.000 | 0.000 | 0.000 | 0.067 | 0.000 | 0.098 |
| 180.4 | Ag | -0.021 | -0.062 | -0.115 | 0.000 | 0.114 | 0.000 |
| 182.9 | Ag | 0.123 | 0.046 | -0.010 | 0.000 | 0.068 | 0.000 |
| 186.8 | Bg | 0.000 | 0.000 | 0.000 | 0.086 | 0.000 | 0.012 |
| 188.1 | Bg | 0.000 | 0.000 | 0.000 | 0.087 | 0.000 | -0.164 |
| 188.9 | Ag | -0.101 | -0.165 | -0.148 | 0.000 | -0.006 | 0.000 |
| 192.1 | Ag | -0.010 | 0.008 | 0.119 | 0.000 | -0.149 | 0.000 |
| 195.0 | Bg | 0.000 | 0.000 | 0.000 | -0.092 | 0.000 | 0.018 |
| 199.4 | Ag | 0.062 | 0.044 | 0.046 | 0.000 | 0.008 | 0.000 |
| 199.8 | Bg | 0.000 | 0.000 | 0.000 | -0.103 | 0.000 | 0.024 |
| 206.4 | Ag | -0.083 | -0.229 | 0.032 | 0.000 | -0.053 | 0.000 |
| 213.7 | Ag | -0.038 | 0.041 | -0.005 | 0.000 | -0.083 | 0.000 |
| 221.0 | Bg | 0.000 | 0.000 | 0.000 | -0.003 | 0.000 | 0.076 |
| 227.4 | Bg | 0.000 | 0.000 | 0.000 | 0.021 | 0.000 | 0.011 |
| 230.0 | Ag | 0.138 | -0.130 | 0.009 | 0.000 | 0.059 | 0.000 |
| 230.3 | Bg | 0.000 | 0.000 | 0.000 | -0.147 | 0.000 | -0.018 |
| 239.9 | Ag | 0.279 | 0.158 | 0.204 | 0.000 | -0.051 | 0.000 |
| 251.6 | Ag | 0.124 | -0.009 | -0.082 | 0.000 | 0.060 | 0.000 |
| 255.0 | Bg | 0.000 | 0.000 | 0.000 | 0.056 | 0.000 | -0.195 |
| 264.6 | Bg | 0.000 | 0.000 | 0.000 | 0.121 | 0.000 | -0.103 |
| 264.9 | Ag | -0.403 | 0.294 | 0.081 | 0.000 | -0.087 | 0.000 |
| 274.8 | Bg | 0.000 | 0.000 | 0.000 | -0.116 | 0.000 | 0.140 |
| 282.1 | Ag | 0.074 | -0.042 | 0.055 | 0.000 | -0.076 | 0.000 |
| 283.1 | Bg | 0.000 | 0.000 | 0.000 | -0.213 | 0.000 | 0.193 |
| 288.8 | Ag | -0.224 | 0.385 | 0.220 | 0.000 | 0.204 | 0.000 |
| 292.3 | Bg | 0.000 | 0.000 | 0.000 | -0.186 | 0.000 | -0.151 |
| 304.9 | Bg | 0.000 | 0.000 | 0.000 | 0.072 | 0.000 | 0.155 |
| 307.7 | Bg | 0.000 | 0.000 | 0.000 | -0.046 | 0.000 | -0.155 |
| 317.5 | Ag | -0.066 | 0.056 | -0.041 | 0.000 | -0.025 | 0.000 |
| 331.9 | Ag | 0.030 | 0.209 | 0.141 | 0.000 | 0.333 | 0.000 |
| 335.8 | Bg | 0.000 | 0.000 | 0.000 | -0.290 | 0.000 | 0.424 |
| 335.9 | Ag | 0.003 | 0.023 | -0.038 | 0.000 | 0.216 | 0.000 |
| 350.9 | Ag | 0.073 | -0.121 | 0.055 | 0.000 | 0.338 | 0.000 |
| 362.0 | Bg | 0.000 | 0.000 | 0.000 | -0.095 | 0.000 | 0.149 |
| 367.3 | Ag | -0.477 | -0.399 | -0.102 | 0.000 | 0.008 | 0.000 |
| 376.2 | Bg | 0.000 | 0.000 | 0.000 | 0.053 | 0.000 | -0.048 |
| 380.0 | Ag | 0.144 | -0.263 | 0.230 | 0.000 | -0.281 | 0.000 |
| 385.4 | Bg | 0.000 | 0.000 | 0.000 | 0.049 | 0.000 | 0.031 |
| 386.8 | Ag | -0.386 | -0.030 | 0.184 | 0.000 | -0.360 | 0.000 |
| 396.5 | Bg | 0.000 | 0.000 | 0.000 | -0.151 | 0.000 | 0.191 |
| 399.5 | Ag | 0.022 | -0.215 | -0.173 | 0.000 | 0.052 | 0.000 |
| 404.1 | Bg | 0.000 | 0.000 | 0.000 | -0.009 | 0.000 | 0.237 |
| 414.9 | Bg | 0.000 | 0.000 | 0.000 | 0.015 | 0.000 | 0.120 |
| 416.8 | Ag | 0.162 | 0.125 | -0.279 | 0.000 | 0.112 | 0.000 |
| 434.3 | Bg | 0.000 | 0.000 | 0.000 | -0.121 | 0.000 | 0.181 |
| 437.3 | Ag | -0.538 | -0.383 | 0.299 | 0.000 | 0.077 | 0.000 |
| 440.3 | Ag | 0.620 | -0.378 | -0.235 | 0.000 | -0.367 | 0.000 |
| 454.2 | Ag | -0.215 | 0.157 | -0.112 | 0.000 | -0.007 | 0.000 |
| 458.4 | Bg | 0.000 | 0.000 | 0.000 | -0.086 | 0.000 | -0.185 |
| 459.4 | Bg | 0.000 | 0.000 | 0.000 | 0.251 | 0.000 | -0.443 |
| 472.4 | Ag | -0.486 | 0.112 | -0.982 | 0.000 | -0.067 | 0.000 |
| 484.0 | Ag | -0.048 | 0.595 | -0.427 | 0.000 | -0.104 | 0.000 |
| 492.5 | Bg | 0.000 | 0.000 | 0.000 | 0.001 | 0.000 | 0.057 |
| 508.2 | Bg | 0.000 | 0.000 | 0.000 | 0.165 | 0.000 | 0.152 |
| 531.6 | Bg | 0.000 | 0.000 | 0.000 | 0.040 | 0.000 | 0.240 |
| 547.6 | Ag | 0.419 | 0.323 | 0.825 | 0.000 | -0.192 | 0.000 |
| 563.9 | Ag | 0.744 | 0.735 | 0.574 | 0.000 | -0.078 | 0.000 |
| 572.9 | Ag | 0.089 | 0.463 | 0.439 | 0.000 | 0.218 | 0.000 |
| 575.1 | Bg | 0.000 | 0.000 | 0.000 | 0.205 | 0.000 | 0.024 |
| 584.5 | Bg | 0.000 | 0.000 | 0.000 | 0.058 | 0.000 | 0.100 |
| 590.8 | Ag | -0.494 | -0.516 | -0.261 | 0.000 | 0.055 | 0.000 |
| 609.3 | Bg | 0.000 | 0.000 | 0.000 | -0.170 | 0.000 | -0.016 |

## The lines of a powder

A powder sees only a tensor's mean a and its anisotropy γ, summed in squares over any partners. The activity, here for each primitive cell, is 45a² + 7γ², and the depolarisation ratio is 3γ²/(45a² + 4γ²), which is 0.75 unless the mode keeps the whole symmetry. For the strongest line, at 24 cm⁻¹ (Bg), a² = 0.0000 and γ² = 0.0390 Å⁴/amu, so 45a² + 7γ² = 0.27. A line's area is the activity times (ν₀ − ν)⁴ (n + 1)/ν, where ν₀ is the laser's 18,797 cm⁻¹ and n is the mode's occupation, here 8.087 at 300 K. As the share of the light that is sent straight back, this line's is 9.57 × 10⁻⁹ per cm and steradian.

| cm⁻¹ | Symmetry | a² | γ² | Activity (Å⁴/amu) | Depolarisation | Area (strongest = 100) | Kinetic energy and motion |
| --- | --- | --- | --- | --- | --- | --- | --- |
| 24.3 | Bg | 0 | 0.0390 | 0.273 | 0.75 | 100.0 | F 92% |
| 66.6 | Ag | 0.0040 | 0.0166 | 0.296 | 0.20 | 15.8 | F 39%, Sm 34%, In 18% |
| 67.7 | Bg | 0 | 0.0013 | 0.0092 | 0.75 | 0.5 | Sm 41%, F 33%, In 21% |
| 75.0 | Bg | 0 | 0.0055 | 0.0386 | 0.75 | 1.7 | F 49%, Sm 32% |
| 76.4 | Ag | 0.0002 | 0.0233 | 0.173 | 0.68 | 7.1 | F 47%, Sm 36% |
| 85.0 | Bg | 0 | 0.0076 | 0.0529 | 0.75 | 1.8 | F 85% |
| 89.5 | Ag | 0.0001 | 0.0169 | 0.123 | 0.70 | 3.8 | F 69%, Sm 23% |
| 99.9 | Bg | 0 | 0.0178 | 0.124 | 0.75 | 3.2 | F 80%, Sm 17% |
| 110.6 | Ag | 0.0046 | 0.0147 | 0.311 | 0.17 | 6.6 | F 63%, Sm 30% |
| 111.2 | Bg | 0 | 0.0009 | 0.0066 | 0.75 | 0.1 | Sm 53%, F 39% |
| 113.6 | Ag | 0.0172 | 0.0141 | 0.873 | 0.05 | 17.6 | F 78%, Sm 15% |
| 124.5 | Bg | 0 | 0.0022 | 0.0156 | 0.75 | 0.3 | F 75% |
| 125.9 | Ag | 0.0004 | 0.0233 | 0.183 | 0.62 | 3.1 | F 70%, In 18% |
| 127.8 | Ag | 0.0149 | 0.0093 | 0.737 | 0.04 | 12.1 | F 75% |
| 127.9 | Bg | 0 | 0.0001 | 0.0005 | 0.75 | 0.0 | F 53%, Sc 36% |
| 129.9 | Bg | 0 | 0.0032 | 0.0222 | 0.75 | 0.4 | F 81% |
| 139.8 | Ag | 0.0034 | 0.0296 | 0.361 | 0.33 | 5.1 | F 80% |
| 141.5 | Ag | 0.0012 | 0.0928 | 0.705 | 0.65 | 9.7 | F 80% |
| 145.8 | Bg | 0 | 0.0053 | 0.0369 | 0.75 | 0.5 | F 90% |
| 149.7 | Bg | 0 | 0.0252 | 0.176 | 0.75 | 2.2 | F 85% |
| 150.5 | Ag | 0.0014 | 0.0318 | 0.285 | 0.50 | 3.5 | F 88% |
| 152.6 | Ag | 0.0025 | 0.0129 | 0.205 | 0.23 | 2.5 | F 86% |
| 153.7 | Bg | 0 | 0.0041 | 0.0284 | 0.75 | 0.3 | F 79% |
| 160.7 | Bg | 0 | 0.0762 | 0.534 | 0.75 | 5.9 | F 69% |
| 167.7 | Ag | 0.0025 | 0.0403 | 0.394 | 0.44 | 4.0 | F 65%, In 21% |
| 178.4 | Bg | 0 | 0.0425 | 0.297 | 0.75 | 2.7 | F 56%, In 25% |
| 180.4 | Ag | 0.0044 | 0.0458 | 0.518 | 0.36 | 4.7 | F 58%, In 31% |
| 182.9 | Ag | 0.0028 | 0.0271 | 0.317 | 0.34 | 2.8 | F 43%, In 38%, Sm 16% |
| 186.8 | Bg | 0 | 0.0227 | 0.159 | 0.75 | 1.4 | In 39%, F 37%, Sm 18% |
| 188.1 | Bg | 0 | 0.104 | 0.725 | 0.75 | 6.1 | F 69% |
| 188.9 | Ag | 0.0190 | 0.0034 | 0.880 | 0.01 | 7.4 | F 60%, In 18%, Sm 16% |
| 192.1 | Ag | 0.0015 | 0.0811 | 0.637 | 0.62 | 5.2 | F 66%, In 30% |
| 195.0 | Bg | 0 | 0.0265 | 0.186 | 0.75 | 1.5 | F 52%, In 24%, Sm 19% |
| 199.4 | Ag | 0.0026 | 0.0005 | 0.119 | 0.01 | 0.9 | F 75% |
| 199.8 | Bg | 0 | 0.0338 | 0.237 | 0.75 | 1.8 | F 62%, In 33% |
| 206.4 | Ag | 0.0087 | 0.0602 | 0.814 | 0.29 | 5.9 | F 75%, In 16% |
| 213.7 | Ag | 0 | 0.0255 | 0.178 | 0.75 | 1.2 | F 84% |
| 221.0 | Bg | 0 | 0.0172 | 0.120 | 0.75 | 0.8 | F 89% |
| 227.4 | Bg | 0 | 0.0017 | 0.0122 | 0.75 | 0.1 | F 75% |
| 230.0 | Ag | 0 | 0.0643 | 0.451 | 0.75 | 2.8 | F 51%, Mg 18%, Sm 16% |
| 230.3 | Bg | 0 | 0.0660 | 0.462 | 0.75 | 2.8 | F 82% |
| 239.9 | Ag | 0.0456 | 0.0190 | 2.18 | 0.03 | 12.5 | F 58%, Sc 21%, In 16% |
| 251.6 | Ag | 0.0001 | 0.0435 | 0.310 | 0.73 | 1.6 | F 80%, Sc 15% |
| 255.0 | Bg | 0 | 0.123 | 0.860 | 0.75 | 4.5 | F 72% |
| 264.6 | Bg | 0 | 0.0755 | 0.528 | 0.75 | 2.6 | F 89% |
| 264.9 | Ag | 0.0001 | 0.405 | 2.84 | 0.75 | 13.9 | F 94% |
| 274.8 | Bg | 0 | 0.0996 | 0.697 | 0.75 | 3.2 | F 92% |
| 282.1 | Ag | 0.0008 | 0.0292 | 0.242 | 0.57 | 1.1 | F 91% |
| 283.1 | Bg | 0 | 0.249 | 1.74 | 0.75 | 7.7 | F 78% |
| 288.8 | Ag | 0.0162 | 0.423 | 3.69 | 0.52 | 15.8 | F 79%, Sc 15% |
| 292.3 | Bg | 0 | 0.173 | 1.21 | 0.75 | 5.1 | F 81% |
| 304.9 | Bg | 0 | 0.0872 | 0.611 | 0.75 | 2.4 | F 78%, Sc 18% |
| 307.7 | Bg | 0 | 0.0785 | 0.549 | 0.75 | 2.1 | F 83% |
| 317.5 | Ag | 0.0003 | 0.0143 | 0.113 | 0.61 | 0.4 | F 96% |
| 331.9 | Ag | 0.0160 | 0.356 | 3.21 | 0.50 | 11.2 | F 79%, Sc 17% |
| 335.8 | Bg | 0 | 0.791 | 5.54 | 0.75 | 18.9 | F 86% |
| 335.9 | Ag | 0 | 0.143 | 1.01 | 0.75 | 3.4 | F 89% |
| 350.9 | Ag | 0 | 0.378 | 2.65 | 0.75 | 8.5 | F 87% |
| 362.0 | Bg | 0 | 0.0940 | 0.658 | 0.75 | 2.0 | F 76% |
| 367.3 | Ag | 0.106 | 0.117 | 5.61 | 0.07 | 16.8 | F 98% |
| 376.2 | Bg | 0 | 0.0155 | 0.109 | 0.75 | 0.3 | F 93% |
| 380.0 | Ag | 0.0014 | 0.445 | 3.18 | 0.72 | 9.1 | F 84% |
| 385.4 | Bg | 0 | 0.0102 | 0.0713 | 0.75 | 0.2 | F 61%, Mg 37% |
| 386.8 | Ag | 0.0060 | 0.638 | 4.74 | 0.68 | 13.2 | F 87% |
| 396.5 | Bg | 0 | 0.178 | 1.25 | 0.75 | 3.3 | F 83% |
| 399.5 | Ag | 0.0150 | 0.0560 | 1.07 | 0.19 | 2.8 | F 81%, Sc 17%; stretches Sc–F |
| 404.1 | Bg | 0 | 0.169 | 1.18 | 0.75 | 3.1 | F 89% |
| 414.9 | Bg | 0 | 0.0442 | 0.309 | 0.75 | 0.8 | F 83%; stretches Sc–F |
| 416.8 | Ag | 0 | 0.217 | 1.52 | 0.75 | 3.8 | F 39%, Mg 31%, Sc 29% |
| 434.3 | Bg | 0 | 0.143 | 0.999 | 0.75 | 2.4 | F 88%; stretches Sc–F |
| 437.3 | Ag | 0.0430 | 0.613 | 6.23 | 0.42 | 14.6 | F 86%; stretches Sc–F and Mg–F |
| 440.3 | Ag | 0 | 1.28 | 8.94 | 0.75 | 20.7 | F 90%; stretches Sc–F |
| 454.2 | Ag | 0.0032 | 0.111 | 0.917 | 0.57 | 2.0 | F 97% |
| 458.4 | Bg | 0 | 0.125 | 0.872 | 0.75 | 1.9 | F 68%, Mg 19% |
| 459.4 | Bg | 0 | 0.777 | 5.44 | 0.75 | 11.9 | F 79% |
| 472.4 | Ag | 0.204 | 0.914 | 15.6 | 0.21 | 32.8 | F 94% |
| 484.0 | Ag | 0.0016 | 0.833 | 5.90 | 0.73 | 12.0 | F 85%; stretches Sc–F and Mg–F |
| 492.5 | Bg | 0 | 0.0097 | 0.0678 | 0.75 | 0.1 | F 72% |
| 508.2 | Bg | 0 | 0.151 | 1.06 | 0.75 | 2.0 | F 93% |
| 531.6 | Bg | 0 | 0.178 | 1.24 | 0.75 | 2.2 | F 93% |
| 547.6 | Ag | 0.273 | 0.324 | 14.6 | 0.07 | 25.1 | F 78%, Sc 22%; stretches Sc–F |
| 563.9 | Ag | 0.468 | 0.0456 | 21.4 | 0.01 | 35.5 | F 93% |
| 572.9 | Ag | 0.109 | 0.274 | 6.83 | 0.14 | 11.1 | F 91% |
| 575.1 | Bg | 0 | 0.128 | 0.897 | 0.75 | 1.4 | F 67%, Sc 28%; stretches Sc–F |
| 584.5 | Bg | 0 | 0.0405 | 0.284 | 0.75 | 0.4 | F 93% |
| 590.8 | Ag | 0.179 | 0.0690 | 8.56 | 0.02 | 13.3 | F 90%; stretches Sc–F |
| 609.3 | Bg | 0 | 0.0879 | 0.615 | 0.75 | 0.9 | F 74%, Mg 25%; stretches Mg–F |

The Raman tensors are static ones, which hold for a laser well below the crystal's electronic transitions. The laser's 2.33 eV is 4.04 eV below the smallest calculated gap. The 4f levels of Sm are in the core, so the gaps and the tensors leave out their transitions. Any that lie near or below the laser's energy could add resonance, luminescence or electronic Raman lines to a measured spectrum.

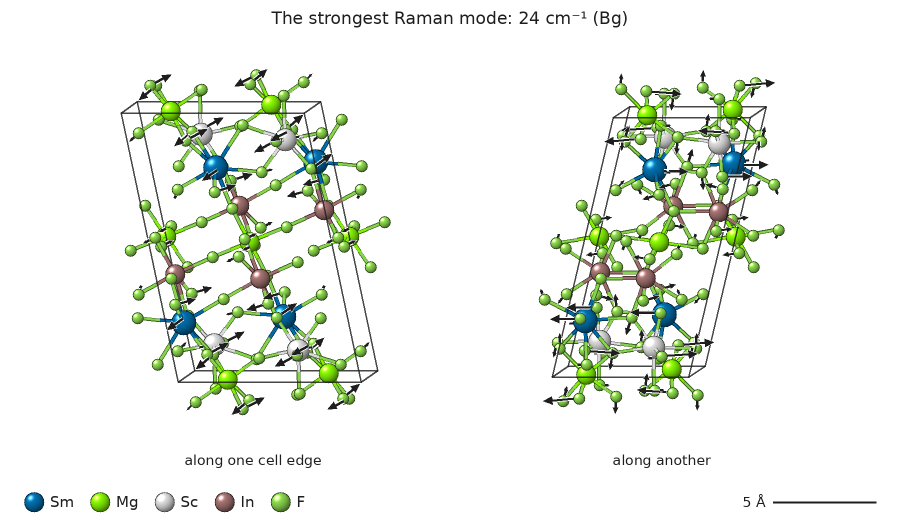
The strongest Raman mode of polymorph F1 of SmMgScInF11, at 24 cm⁻¹ (Bg). Its kinetic energy and motion: F 92%. The arrows give the atoms' displacements, much enlarged and seen along two edges of the cell. Those under 15% of the largest are left out.

With each line a Lorentzian of 6 cm⁻¹, an assumed width, the spectrum's peaks are as follows, in % of the tallest.

| cm⁻¹ | Height |
| --- | --- |
| 24 | 100.0 |
| 67 | 17.9 |
| 76 | 11.1 |
| 89 | 6.2 |
| 100 | 5.7 |
| 113 | 22.8 |
| 128 | 17.0 |
| 141 | 16.2 |
| 150 | 10.3 |
| 161 | 8.6 |
| 168 | 6.8 |
| 181 | 11.7 |
| 188 | 19.1 |
| 206 | 8.0 |
| 222 | 2.8 |
| 230 | 7.6 |
| 240 | 14.0 |
| 255 | 7.8 |
| 265 | 18.2 |
| 275 | 7.0 |
| 284 | 14.2 |
| 289 | 20.7 |
| 306 | 5.4 |
| 336 | 27.6 |
| 351 | 10.8 |
| 367 | 19.0 |
| 380 | 13.1 |
| 387 | 16.3 |
| 397 | 7.5 |
| 403 | 6.1 |
| 416 | 6.0 |
| 440 | 30.6 |
| 459 | 17.0 |
| 472 | 34.7 |
| 484 | 14.7 |
| 508 | 2.9 |
| 532 | 3.8 |
| 548 | 26.7 |
| 564 | 37.7 |
| 573 | 16.4 |
| 591 | 14.4 |
| 609 | 1.6 |

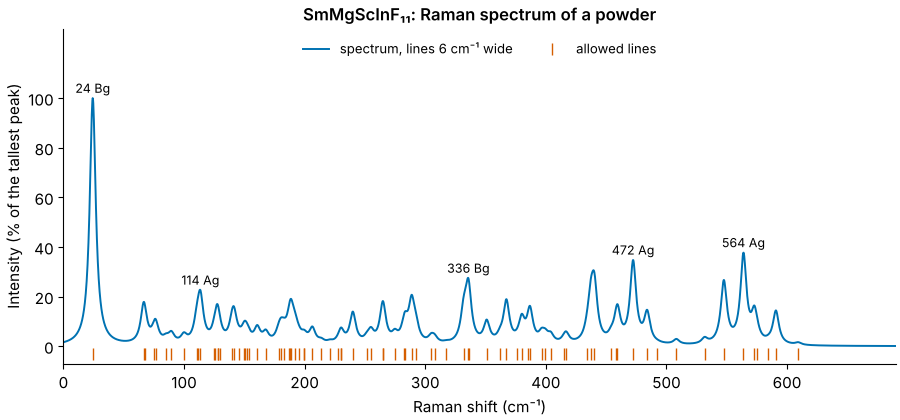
The Stokes Raman spectrum of a powder of polymorph F1 of SmMgScInF11, for a laser at 532 nm and 300 K, with resonance left out, with an assumed width of 6 cm⁻¹. The ticks mark every real line that symmetry allows.

## Error bars

The program's bound of 0.077 Å² is 4% of the largest slope, 2.03 Å². An area goes as a slope's square, so the strongest lines' areas are within about 8%, and weak lines' less well.

The error bars are numerical, and rounded up. They leave out the functional's own error, which is usually the larger, and all effects of temperature.

```
Our DFT code, r²SCAN, the Raman tensors by third-order perturbation theory: 60 atoms (C2/c at rest), 3×2×2 k-points, 500 eV, 6.8 min on one NVIDIA H100 GPU
```

## Limits

The polarisability is the static one. Widths are assumed, and overtones and longitudinal lines are left out.
